# The statistical mechanics of Ba4SnW3O14

The nominal charges in Ba4SnW3O14 are Ba +2, Sn +2, W +6 and O -2. This works out the orderings within each of its polymorphs, which polymorph is lowest at each temperature, and whether it would split into other compounds. These energies come from a learned interatomic potential, not from DFT, and are for static structures at zero pressure. Heights are in meV per atom above the lowest state that the search found. A structure is given by its space group, its conventional cell in Å and degrees, and one atom of each site, with its Wyckoff position and fractional coordinates. Wave vectors and meshes refer to the primitive cell that was calculated, which isn't always the one printed. An atom's neighbours are those within 1.2 times the distance of its nearest, with each distance scaled by the two atoms' covalent radii, and any within the sum of those radii.

## Exchanges

The energy in eV to exchange two atoms and relax, from the cheapest to the dearest exchange tried:
In S1, in a cell of 44 atoms: Sn with Ba, 1.29 to 2.19; Sn with W, 2.75 to 4.07; Ba with W, 5.31 to 9.28.
In S2, in a cell of 44 atoms: Sn with Ba, 1.58 to 2.39; Sn with W, 2.95 to 4.93; Ba with W, 2.37 to 8.20.
In S3, in a cell of 44 atoms: Sn with Ba, 1.56 to 2.45; Sn with W, 2.80 to 4.68; Ba with W, 4.11 to 7.46.
In S4, in a cell of 44 atoms: Sn with Ba, 1.11 to 2.22; Sn with W, 2.93 to 4.86; Ba with W, 1.51 to 8.37.
In S5, in a cell of 44 atoms: Sn with Ba, 1.16 to 2.32; Sn with W, 2.70 to 4.02; Ba with W, 4.89 to 7.53.
In S6, in a cell of 44 atoms: Sn with Ba, 1.24 to 2.22; Sn with W, 2.69 to 4.20; Ba with W, 4.34 to 8.54.
In S7, in a cell of 44 atoms: Sn with Ba, 1.23 to 2.43; Sn with W, 2.66 to 4.00; Ba with W, 3.16 to 7.78.
In S8, in a cell of 44 atoms: Sn with Ba, 1.44 to 2.34; Sn with W, 2.66 to 4.75; Ba with W, 3.66 to 10.05.
In S9, in a cell of 44 atoms: Sn with Ba, 1.04 to 2.22; Sn with W, 2.69 to 4.32; Ba with W, 3.67 to 7.72.
In S10, in a cell of 44 atoms: Sn with Ba, 1.04 to 2.15; Sn with W, 2.76 to 4.13; Ba with W, 4.32 to 6.57.
In S11, in a cell of 44 atoms: Sn with Ba, 0.91 to 1.82; Sn with W, 2.25 to 3.67; Ba with W, 1.64 to 7.43.
In S12, in a cell of 44 atoms: Sn with Ba, 0.40 to 2.01; Sn with W, 2.43 to 4.39; Ba with W, 1.36 to 8.11.

## Framework F1

Framework F1 was taken from state S12. In its cell of 44 atoms, Sn and Ba share sites, which gives 45 arrangements. With the shared sites taken as alike it has space group P1, and 1 symmetry operations map the cell on itself. Symmetry leaves 45 distinct ones, and all were relaxed.

At 300 K, kT = 0.02585 eV. For F1, the 10 largest terms g exp(−ΔE/kT), with ΔE in eV for the cell of 44 atoms above its lowest ordering, and g the number of arrangements that an ordering stands for:
1 × exp(−0.0000/0.02585) = 1
1 × exp(−0.4007/0.02585) = 1.858e-07
1 × exp(−0.5001/0.02585) = 3.962e-09
1 × exp(−1.0011/0.02585) = 1.52e-17
1 × exp(−1.0221/0.02585) = 6.747e-18
1 × exp(−1.0402/0.02585) = 3.352e-18
1 × exp(−1.0947/0.02585) = 4.076e-19
1 × exp(−1.1872/0.02585) = 1.139e-20
1 × exp(−1.2772/0.02585) = 3.495e-22
1 × exp(−1.3126/0.02585) = 8.895e-23
The other 35 orderings add 0.
Z = 1, so F = −kT ln Z = 0.0000 eV for the cell, or 0.00 meV/atom. The mean ΔE is 0.0000 eV, so S = ln Z + ⟨ΔE⟩/kT = 0.000 + 0.000 = 0.000 k for the cell, against ln 45 = 3.807 k for a random arrangement.

At 900 K, kT = 0.07756 eV. For F1, the 10 largest terms g exp(−ΔE/kT), with ΔE in eV for the cell of 44 atoms above its lowest ordering, and g the number of arrangements that an ordering stands for:
1 × exp(−0.0000/0.07756) = 1
1 × exp(−0.4007/0.07756) = 0.005707
1 × exp(−0.5001/0.07756) = 0.001582
1 × exp(−1.0011/0.07756) = 2.477e-06
1 × exp(−1.0221/0.07756) = 1.89e-06
1 × exp(−1.0402/0.07756) = 1.497e-06
1 × exp(−1.0947/0.07756) = 7.415e-07
1 × exp(−1.1872/0.07756) = 2.25e-07
1 × exp(−1.2772/0.07756) = 7.044e-08
1 × exp(−1.3126/0.07756) = 4.464e-08
The other 35 orderings add 1.048e-08.
Z = 1.007, so F = −kT ln Z = -0.0006 eV for the cell, or -0.01 meV/atom. The mean ΔE is 0.0031 eV, so S = ln Z + ⟨ΔE⟩/kT = 0.007 + 0.039 = 0.047 k for the cell, against ln 45 = 3.807 k for a random arrangement.

For F1 against temperature: the mean energy and the free energy of the arrangements (meV/atom above the lowest state, without vibrations), their entropy and heat capacity (k per atom), the lowest ordering's share, and the Warren–Cowley parameters of nearest shared sites (Sn-Ba), which are negative where unlike neighbours are commoner than by chance. Where the atoms' sizes differ much, that shell can miss the longer bonds, and since the parameters are normalised by the overall composition they can then pass their usual bounds. An ordering's symmetry copies count as arrangements here. A random arrangement's entropy is 0.087 k per atom.
100 K: E +4.5, F +4.5, S 0.000, C 0.000, lowest 100%, α -2.12
200 K: E +4.5, F +4.5, S 0.000, C 0.000, lowest 100%, α -2.12
300 K: E +4.5, F +4.5, S 0.000, C 0.000, lowest 100%, α -2.12
450 K: E +4.5, F +4.5, S 0.000, C 0.000, lowest 100%, α -2.12
600 K: E +4.5, F +4.5, S 0.000, C 0.001, lowest 100%, α -2.12
750 K: E +4.5, F +4.5, S 0.000, C 0.002, lowest 100%, α -2.12
900 K: E +4.6, F +4.5, S 0.001, C 0.005, lowest 99%, α -2.12
1050 K: E +4.7, F +4.5, S 0.002, C 0.008, lowest 98%, α -2.11
1200 K: E +4.8, F +4.5, S 0.003, C 0.011, lowest 97%, α -2.10
1500 K: E +5.2, F +4.3, S 0.006, C 0.017, lowest 94%, α -2.06
1800 K: E +5.7, F +4.1, S 0.010, C 0.023, lowest 89%, α -2.01

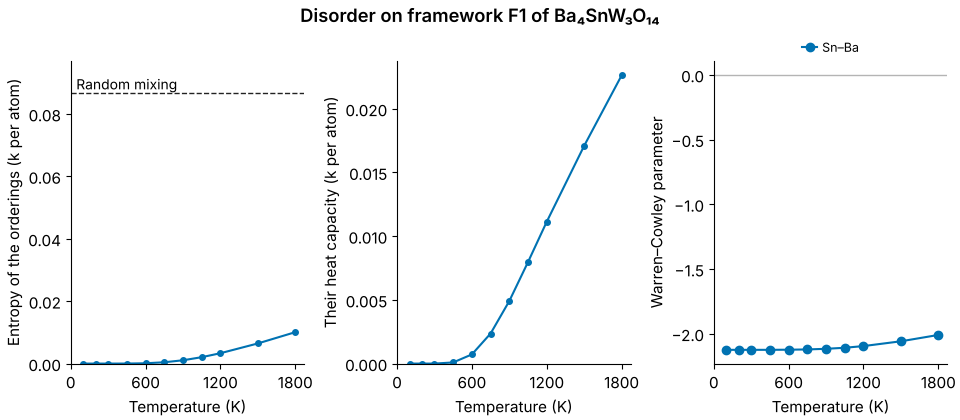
The orderings of framework F1 in equilibrium, without vibrations. Their entropy is 0.000 k per atom at 300 K and 0.001 at 900 K, against 0.087 for random mixing. A negative Warren–Cowley parameter means that unlike neighbours are commoner than by chance.

The lowest ordering of F1:
P1; a 7.184, b 7.274, c 13.965, α 97.7, β 102.8, γ 101.3
Ba 0.636 0.788 0.258
Ba 0.208 0.223 0.265
Ba 0.919 0.596 0.486
Ba 0.974 0.553 0.043
Ba 0.117 0.291 0.743
Ba 0.701 0.751 0.772
Ba 0.544 0.041 0.002
Ba 0.471 0.046 0.530
Sn 0.067 0.086 0.967
Sn 0.411 0.536 0.524
W 0.973 0.082 0.487
W 0.158 0.749 0.296
W 0.723 0.303 0.248
W 0.464 0.539 0.993
W 0.652 0.255 0.794
W 0.214 0.796 0.747
O 0.355 0.720 0.043
O 0.916 0.555 0.291
O 0.504 0.123 0.181
O 0.585 0.437 0.319
O 0.375 0.946 0.331
O 0.208 0.283 0.476
O 0.257 0.668 0.428
O 0.839 0.181 0.340
O 0.012 0.839 0.196
O 0.855 0.262 0.148
O 0.246 0.583 0.220
O 0.743 0.901 0.461
O 0.589 0.478 0.104
O 0.050 0.925 0.391
O 0.881 0.270 0.548
O 0.310 0.694 0.638
O 0.099 0.958 0.828
O 0.432 0.004 0.780
O 0.855 0.459 0.832
O 0.662 0.709 0.965
O 0.802 0.126 0.904
O 0.300 0.653 0.832
O 0.488 0.343 0.703
O 0.967 0.669 0.681
O 0.737 0.100 0.707
O 0.210 0.357 0.956
O 0.110 0.011 0.595
O 0.528 0.338 0.901
Ba has 7 to 11 O at 2.56–3.20 Å (uncounted ones from 3.16); Sn has 3 O at 2.01–2.18 Å; W has 5 or 6 O at 1.77–2.12 Å, not counting any longer bonds.
Volume 15.58 Å³/atom. Energy +4.5 meV/atom.

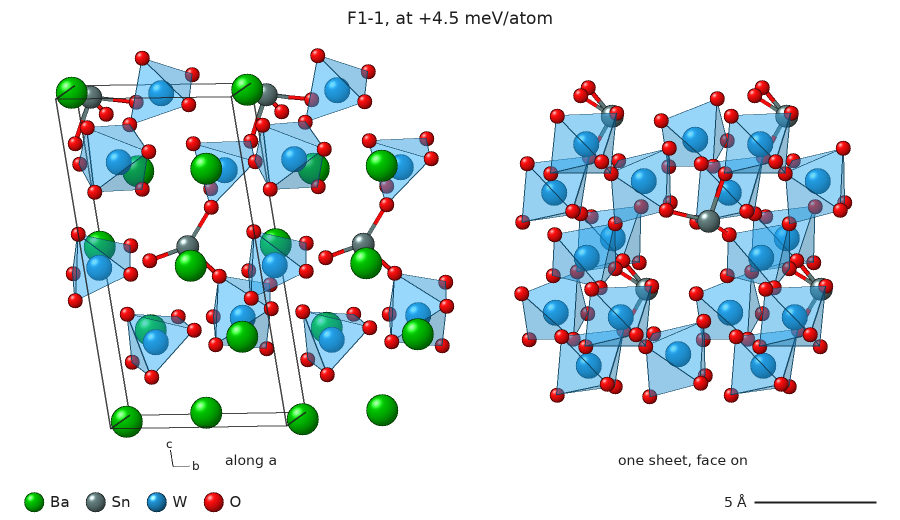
F1-1, at +4.5 meV/atom, seen along a (left) and as one sheet, face on (right), with its conventional cell outlined. Polyhedra are drawn round W, and the bonds of Ba are left out.

The special quasirandom structure of F1, relaxed:
P1; a 7.068, b 7.226, c 13.745, α 97.1, β 102.4, γ 99.6
Ba 0.648 0.773 0.264
Ba 0.013 0.011 0.032
Ba 0.218 0.269 0.289
Ba 0.990 0.566 0.484
Ba 0.137 0.286 0.761
Ba 0.542 0.535 0.546
Ba 0.487 0.081 0.988
Ba 0.446 0.013 0.533
Sn 0.066 0.539 0.046
Sn 0.765 0.851 0.784
W 0.953 0.067 0.492
W 0.164 0.756 0.294
W 0.716 0.292 0.247
W 0.479 0.575 0.988
W 0.654 0.262 0.789
W 0.209 0.800 0.739
O 0.322 0.743 0.031
O 0.919 0.521 0.279
O 0.469 0.167 0.176
O 0.606 0.430 0.341
O 0.372 0.950 0.324
O 0.172 0.247 0.475
O 0.282 0.632 0.402
O 0.817 0.143 0.332
O 0.002 0.851 0.197
O 0.834 0.214 0.142
O 0.242 0.588 0.200
O 0.737 0.864 0.469
O 0.601 0.511 0.100
O 0.044 0.881 0.397
O 0.821 0.245 0.534
O 0.318 0.728 0.632
O 0.072 0.942 0.831
O 0.395 0.031 0.778
O 0.858 0.451 0.819
O 0.664 0.768 0.974
O 0.760 0.113 0.892
O 0.300 0.656 0.826
O 0.486 0.327 0.684
O 0.960 0.672 0.671
O 0.740 0.088 0.703
O 0.231 0.370 0.979
O 0.089 0.011 0.606
O 0.522 0.384 0.890
Ba has 6 to 10 O at 2.56–3.12 Å (uncounted ones from 3.16); Sn has 3 O at 2.09–2.26 Å; W has 5 or 6 O at 1.75–2.23 Å, not counting any longer bonds.
Volume 15.15 Å³/atom. Energy +60.4 meV/atom.

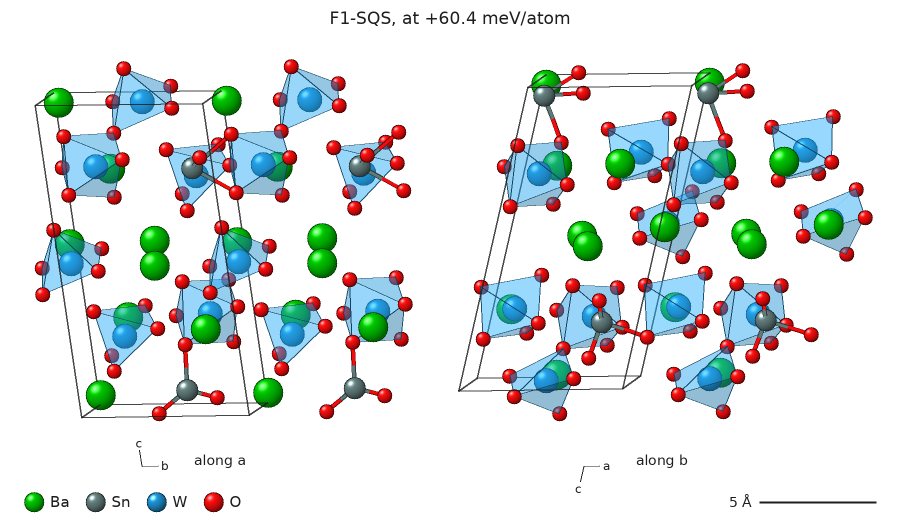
F1-SQS, at +60.4 meV/atom, seen along a (left) and along b (right), with its conventional cell outlined. Polyhedra are drawn round W, and the bonds of Ba are left out.

## Competing phases

113 phases of these elements were relaxed in the same potential. They are known or predicted structures, some with an element swapped. The lowest mixture of them with the composition Ba4SnW3O14, by shares of the atoms, with formation energies in eV per atom:
0.5455 of BaWO4 (I41/a), -2.8100
0.3182 of Ba3W2O9 (R-3c), -2.8959
0.1136 of BaSnO3 (Pm-3m), -2.5645
0.0227 of Sn (Fd-3m), 0.0000
The mixture's formation energy is -2.7456 and that of the lowest state of Ba4SnW3O14 is -2.6858 eV per atom, so the crystal lies 59.7 meV/atom above the mixture at 0 K, without zero-point energy. At 0 K in this potential, Ba4SnW3O14 is unstable against decomposition into BaWO4, Ba3W2O9, BaSnO3 and Sn. A competing phase that the list lacks would raise that height.

Other phases, with the space group that each started in, its formation energy in eV per atom and its height in meV per atom above that mixture's plane:
Ba2WO5 (Pnma) -2.938, +22
BaWO4 (P21/c) -2.787, +23
Sn (I41/amd) 0.037, +36
Ba4Sn3O10 (I4/mmm) -2.625, +39
SnO2 (P42/mnm) -1.961, +40
SnO2 (Pnnm) -1.961, +40
SnO2 (Imma) -1.961, +40
SnO2 (Pbcn) -1.950, +50
Ba3Sn2O7 (I4/mmm) -2.650, +56
Sn (Pm-3n) 0.063, +63
Sn5O6 (P21/c) -1.571, +65
SnO (P4/nmm) -1.430, +70
SnO (Cmce) -1.430, +70
Ba2Sn3O8 (C2/m) -2.362, +72
Sn3O4 (P42/mbc) -1.638, +77
Sn3O4 (Pbam) -1.638, +77
SnO (Pca21) -1.421, +79
Sn (I4/mmm) 0.085, +85
Ba2SnO4 (I4/mmm) -2.707, +100
Ba3WO6 (P1) -2.939, +111
Sn2O3 (R-3) -1.689, +112
Ba11W4O23 (P1) -2.917, +115
Ba3WO6 (P21/c) -2.907, +143
Ba3WO6 (P1) -2.895, +155
Sn3WO6 (C2/c) -1.746, +158
Sn2WO5 (P21/c) -1.826, +179
BaW2O6 (C2/m) -2.476, +180
BaW3O9 (Pmma) -2.426, +184
SnWO4 (Pnna) -1.965, +209
Sn5W8O22 (P63/m) -1.898, +225
Ba3WO6 (Fm-3m) -2.824, +226
SnWO4 (P21/c) -1.945, +229
SnWO4 (P213) -1.923, +250
BaW6O18 (C2/m) -2.308, +254
BaW4O12 (Im-3m) -2.324, +262
BaW6O18 (P31m) -2.285, +277
BaW6O18 (P6mm) -2.279, +283
BaSn5 (P6/mmm) -0.340, +297
SnW3O9 (Cmcm) -1.998, +318
SnW2O8 (P2/c) -2.052, +319
W18O49 (P2/m) -2.145, +328
WO2 (Pnma) -2.017, +329
W17O47 (P2/m) -2.149, +330
W9O26 (P2/c) -2.161, +335
W8O23 (P2/c) -2.158, +336
W8O21 (Pbam) -2.123, +336
WO3 (P-1) -2.169, +341
WO3 (Pbcn) -2.169, +341
W10O29 (P2/m) -2.154, +343
WO2 (P21/c) -2.001, +345
WO3 (P-421m) -2.165, +345
W3O8 (Pbam) -2.113, +352
SnW18O54 (Pmmn) -2.123, +353
WO3 (P4/ncc) -2.154, +356
W3O8 (Cmmm) -2.096, +369
W2O5 (Cmmm) -2.023, +416
BaSn3 (P63/mmc) -0.532, +424
WO2 (P42/mnm) -1.912, +434
BaSn3 (R-3m) -0.509, +446
BaSn3 (R-3m) -0.500, +455
BaO (Fm-3m) -2.844, +567
BaO (Cmcm) -2.827, +583
BaSn2 (P-3m1) -0.683, +591
BaO (P63/mmc) -2.815, +595
BaSn2 (Pnma) -0.642, +632
BaO (P4/nmm) -2.707, +704
Ba3Sn5 (Cmcm) -0.727, +706
Ba3Sn4 (P42/mnm) -0.756, +882
W (Im-3m) 0.000, +1037
BaSn (Cmcm) -0.825, +1085
BaO2 (I4/mmm) -2.172, +1102
BaO2 (Pnma) -2.139, +1135
W (Pm-3n) 0.142, +1180
BaO2 (P21/c) -2.090, +1184
Ba3SnO (Pnma) -1.631, +1262
Ba3SnO (Pm-3m) -1.629, +1264
W (P1) 0.303, +1341
Ba3O2 (I41md) -2.151, +1342
Ba5Sn4 (C2/m) -0.769, +1354
Ba3Sn2 (P43212) -0.770, +1522
W (Fm-3m) 0.508, +1546
Ba5Sn3 (P4/ncc) -0.743, +1645
Ba5Sn3 (I4/mcm) -0.742, +1646
Ba2O (Ibam) -1.846, +1702
Ba9Sn5 (R3) -0.712, +1745
Ba2O (P4/nmm) -1.801, +1747
Ba2Sn (Pnma) -0.725, +1823
Ba2Sn (Fm-3m) -0.671, +1876
BaO4 (P21/c) -1.177, +1987
Ba5Sn2 (C2/c) -0.568, +2161
BaO6 (C2/c) -0.744, +2373
Ba3Sn (P63/m) -0.488, +2378
BaO10 (P4/mcc) -0.358, +2717
BaO10 (P4/mmm) -0.345, +2730
O2 (C2/m) 0.000, +3000
O2 (C2/m) 0.000, +3001
O2 (P41212) 0.003, +3004
Ba (Im-3m) 0.000, +3821
Ba (Cmcm) 0.000, +3821
Ba (Fm-3m) 0.014, +3836

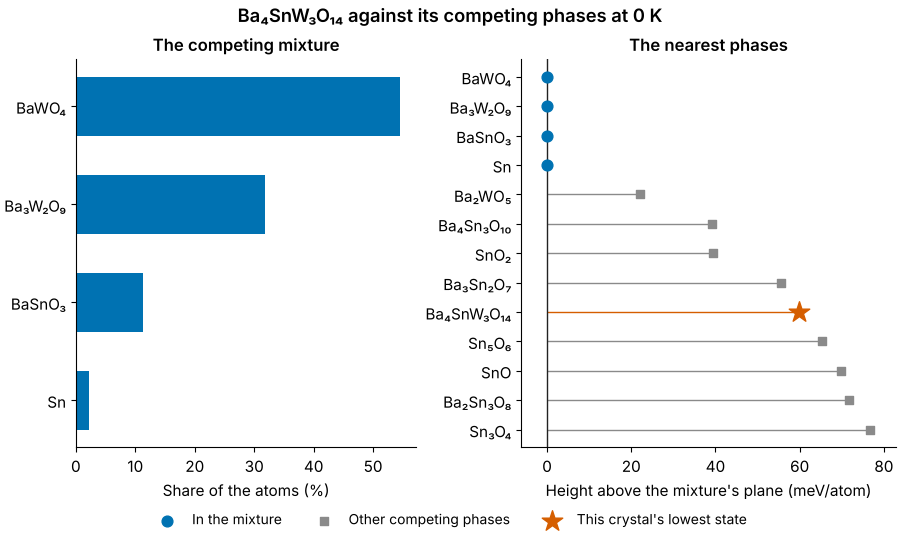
At 0 K the lowest state of Ba4SnW3O14 lies 59.7 meV/atom above the lowest mixture of the competing phases that were tried, which by shares of the atoms is 55% BaWO4, 32% Ba3W2O9, 11% BaSnO3 and 2.3% Sn. On the right, the lowest form of each nearby phase is set against a plane through the mixture's energies.

## The polymorphs against temperature

A polymorph is one ordered structure, or one framework with all its orderings, and states of nearly the same structure count as one. Its free energy is its static energy, with the free energy of its own orderings if it has any, plus harmonic vibrations, which for a framework are interpolated between those of up to three orderings. The symmetry copies of a framework's lowest ordering don't count as entropy in it, though some may remain where its symmetry wasn't found. Polymorphs don't mix: at each temperature the crystal takes the one of lowest free energy. The harmonic estimate flatters floppy frameworks, above all when hot, and knows nothing of melting. Orderings are worked out for only a few frameworks at most, so any other polymorph has no entropy of mixing, and its free energy is an upper bound.

In this potential, at 100, 200, 300, 450, 600, 750 and 900 K Ba4SnW3O14 is unstable, and would split into Ba3W2O9, BaSnO3, BaWO4 and Sn. The products are the lowest mixture of the competing phases at each temperature, as ordered harmonic solids or ideal gases at 1 bar. There are no liquids, so a temperature at which a gas appears is rough. They form no solid solutions, which flatters a hot crystal. Nothing here says how fast it would split. BaWO4 had over 1% of imaginary modes in a small supercell, which were counted as real, so the products' free energy is rough.

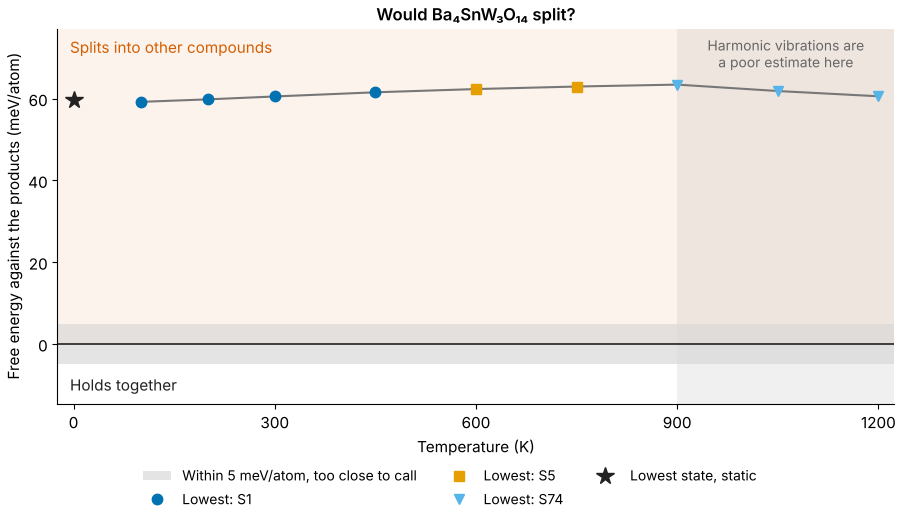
The free energy of the lowest polymorph against the lowest products at each temperature, in the learned potential with harmonic vibrations on both sides. It lies at +60.5 meV/atom at 300 K and +63.4 at 900 K. S74 owes much to soft modes, where the harmonic estimate is poor. The products are Ba3W2O9, BaSnO3, BaWO4 and Sn at 300 K, and the same at 900 K. By 1200 K they are Ba2WO5, BaSnO3, BaWO4 and Sn. They form no solid solutions, and nothing is allowed to melt.
